# Isotope shifts of the vibrations: SrNb5Pt3, polymorph F1

SrNb5Pt3 is treated as an alloy, with no charges.

The state of this polymorph that was run is F1-1.

The modes are from r²SCAN+rVV10, in our DFT code. The log of the vibrations tells of the occupations.

Changing an isotope changes the masses and leaves the force constants alone, so the shifts show which atoms each line belongs to. The dynamical matrix was built again from the force constants that were calculated for the vibrations at Γ, with each of the elements below in turn given another mass, and modes were paired by the overlap of their eigenvectors. A star marks a pair whose squared overlap is under 0.7, where the new mass mixes neighbouring modes and the shift means little. The masses are physical constants.

| Element | Usual mass (amu) | Substituted mass (amu) |
| --- | --- | --- |
| Sr | 87.620 | 85.909 |

| cm⁻¹ | Symmetry | Sr's share (%), and shift with ⁸⁶Sr (cm⁻¹) |
| --- | --- | --- |
| 36.8 | A | 1, 0.00 |
| 39.8 | A | 1, 0.00 |
| 45.3 | A | 4, 0.02 |
| 49.0 | A | 18, 0.08 |
| 50.3 | A | 16, 0.08 |
| 54.1 | A | 51, 0.25 |
| 54.9 | A | 5, 0.03 |
| 57.5 | A | 2, 0.01 |
| 59.0 | A | 41, 0.25 |
| 61.1 | A | 9, 0.06 |
| 64.4 | A | 83, 0.51 |
| 65.2 | A | 2, 0.01 |
| 66.7 | A | 13, 0.10 |
| 69.5 | A | 4, 0.03 |
| 71.3 | A | 6, 0.04 |
| 76.6 | A | 1, 0.00 |
| 78.6 | A | 3, 0.02 |
| 79.1 | A | 27, 0.18 |
| 80.0 | A | 3, 0.02 |
| 80.5 | A | 30, 0.26 |
| 80.9 | A | 9, 0.07 |
| 82.5 | A | 2, 0.02 |
| 83.5 | A | 24, 0.19 |
| 83.9 | A | 40, 0.36 |
| 86.4 | A | 6, 0.06 |
| 87.2 | A | 3, 0.03 |
| 89.3 | A | 77, 0.75 |
| 89.5 | A | 8, 0.00 |
| 91.0 | A | 6, 0.06 |
| 92.2 | A | 1, 0.01 |
| 92.6 | A | 0, 0.00 |
| 93.9 | A | 6, 0.06 |
| 97.1 | A | 3, 0.03 |
| 97.6 | A | 0, 0.00 |
| 98.4 | A | 0, 0.00 |
| 101.0 | A | 3, 0.03 |
| 105.8 | A | 74, 0.77 |
| 108.1 | A | 2, 0.01 |
| 108.9 | A | 57, 0.61 |
| 112.9 | A | 3, 0.04 |
| 117.3 | A | 1, 0.02 |
| 121.7 | A | 18, 0.22 |
| 123.5 | A | 1, 0.01 |
| 124.3 | A | 1, 0.02 |
| 130.3 | A | 60, 0.73 |
| 133.0 | A | 2, 0.03 |
| 134.8 | A | 15, 0.24 |
| 138.9 | A | 0, 0.00 |
| 141.9 | A | 1, 0.01 |
| 142.1 | A | 3, 0.05 |
| 143.4 | A | 3, 0.05 |
| 146.2 | A | 1, 0.01 |
| 147.6 | A | 1, 0.02 |
| 148.4 | A | 1, 0.02 |
| 150.7 | A | 95, 1.40 |
| 153.3 | A | 1, 0.03 |
| 154.0 | A | 5, 0.08 |
| 154.5 | A | 1, 0.02 |
| 155.2 | A | 4, 0.07 |
| 157.1 | A | 0, 0.00 |
| 158.4 | A | 0, 0.00 |
| 159.7 | A | 4, 0.06 |
| 162.2 | A | 0, 0.00 |
| 163.9 | A | 2, 0.03 |
| 164.9 | A | 91, 1.74* |
| 166.0 | A | 12, -0.10* |
| 167.1 | A | 20, 0.14 |
| 167.8 | A | 74, 1.48 |
| 171.1 | A | 0, 0.01 |
| 173.1 | A | 2, 0.03 |
| 173.8 | A | 2, 0.02 |
| 174.2 | A | 1, 0.02 |
| 176.3 | A | 2, 0.02 |
| 177.1 | A | 95, 1.67 |
| 182.7 | A | 1, 0.02 |
| 188.3 | A | 0, 0.00 |
| 189.2 | A | 0, 0.00 |
| 192.4 | A | 2, 0.04 |
| 192.7 | A | 0, 0.00 |
| 194.5 | A | 0, 0.00 |
| 195.7 | A | 2, 0.04 |
| 196.7 | A | 0, 0.00 |
| 201.5 | A | 0, 0.00 |
| 201.8 | A | 1, 0.02 |
| 206.0 | A | 1, 0.01 |
| 207.9 | A | 0, 0.00 |
| 208.2 | A | 1, 0.02 |
| 212.9 | A | 0, 0.00 |
| 215.8 | A | 0, 0.00 |
| 217.8 | A | 0, 0.00 |
| 221.2 | A | 0, 0.00 |
| 221.6 | A | 0, 0.00 |
| 224.4 | A | 0, 0.00 |
| 228.1 | A | 0, 0.00 |
| 228.8 | A | 0, 0.01 |
| 231.5 | A | 0, 0.00 |
| 233.5 | A | 0, 0.00 |
| 235.8 | A | 0, 0.00 |
| 237.1 | A | 0, 0.00 |
| 238.6 | A | 0, 0.00 |
| 242.7 | A | 0, 0.00 |
| 244.2 | A | 0, 0.00 |
| 246.1 | A | 0, 0.00 |
| 254.6 | A | 0, 0.00 |
| 260.3 | A | 0, 0.00 |

For a small change of mass, or a mode that the element dominates, and unless the mode mixes with a near one of its own symmetry, a shift is close to ω[√(1 − s(1 − m/m′)) − 1], where m and m′ are the two masses and s is the element's share of the kinetic energy. That is exact for a diatomic molecule, and for any mode to first order in the change of mass. For the mode at 177 cm⁻¹ (A) with ⁸⁶Sr that is 177.1 × [√(1 − 0.946 × -0.0199) − 1] = 1.66 cm⁻¹, against 1.67 from the whole matrix. The shifts are harmonic, and leave out the change of volume and the disorder of a mixture of isotopes.

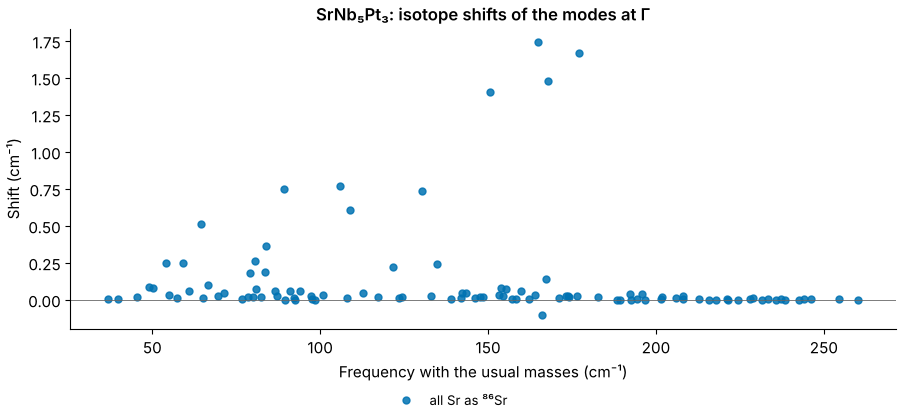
How far each real mode at Γ of polymorph F1 of SrNb5Pt3 moves when all atoms of one element are given another isotope's mass.

Further known sources of error: a numerical error that none of the above covers.
